# Isotope shifts of the vibrations: Ca9Ge4Kr5O27, polymorph S36

The nominal charges in Ca9Ge4Kr5O27 are Ca +2, Ge +4, Kr +4 and O -2.

The modes are from r²SCAN+rVV10, in our DFT code. The log of the vibrations tells of the spins. The mode at 3 cm⁻¹ (A) can't be told from zero, as the noise in the force constants is worth up to 14 cm⁻¹ there. Such modes are left out below.

Changing an isotope changes the masses and leaves the force constants alone, so the shifts show which atoms each line belongs to. The dynamical matrix was built again from the force constants that were calculated for the vibrations at Γ, with each of the elements below in turn given another mass, and modes were paired by the overlap of their eigenvectors. A star marks a pair whose squared overlap is under 0.7, where the new mass mixes neighbouring modes and the shift means little. The masses are physical constants.

| Element | Usual mass (amu) | Substituted mass (amu) |
| --- | --- | --- |
| O | 15.999 | 17.999 |
| Ca | 40.078 | 43.955 |
| Ge | 72.630 | 75.921 |

| cm⁻¹ | Symmetry | O's share (%), and shift with ¹⁸O (cm⁻¹) | Ca's share (%), and shift with ⁴⁴Ca (cm⁻¹) | Ge's share (%), and shift with ⁷⁶Ge (cm⁻¹) |
| --- | --- | --- | --- | --- |
| 15.3 | A | 40, -0.36 | 9, -0.07 | 4, -0.01 |
| 19.7 | A | 21, -0.26 | 7, -0.06 | 6, -0.03 |
| 22.3 | A | 40, -0.54 | 30, -0.31 | 7, -0.03 |
| 27.5 | A | 10, -0.17 | 8, -0.11 | 4, -0.03 |
| 29.5 | A | 26, -0.49 | 3, -0.04 | 2, -0.01 |
| 32.2 | A | 25, -0.51 | 4, -0.07 | 3, -0.02 |
| 35.4 | A | 9, -0.21 | 2, -0.04 | 2, -0.02 |
| 36.7 | A | 15, -0.36 | 1, -0.01 | 0, 0.00 |
| 39.7 | A | 8, -0.21 | 4, -0.07 | 2, -0.02 |
| 41.0 | A | 59, -1.33 | 4, -0.07 | 3, -0.03 |
| 41.9 | A | 25, -0.62 | 0, -0.01 | 0, 0.00 |
| 44.7 | A | 22, -0.60 | 5, -0.10 | 4, -0.04 |
| 47.6 | A | 8, -0.25 | 1, -0.03 | 1, -0.01 |
| 50.4 | A | 22, -0.68 | 2, -0.05 | 2, -0.02 |
| 53.6 | A | 36, -1.22 | 30, -0.78 | 14, -0.17 |
| 56.2 | A | 22, -0.80 | 4, -0.09 | 2, -0.02 |
| 59.6 | A | 56, -2.00 | 11, -0.31 | 7, -0.10 |
| 62.4 | A | 84, -2.82 | 3, -0.08 | 2, -0.02 |
| 65.5 | A | 60, -2.27 | 4, -0.12 | 3, -0.05 |
| 69.9 | A | 28, -1.22 | 4, -0.14 | 3, -0.05 |
| 73.0 | A | 58, -2.68* | 10, -0.42 | 13, -0.23 |
| 73.4 | A | 71, -2.87* | 11, -0.35 | 7, -0.10 |
| 77.1 | A | 61, -2.74 | 18, -0.69 | 10, -0.18 |
| 78.4 | A | 35, -1.80 | 9, -0.34 | 4, -0.08 |
| 79.3 | A | 64, -2.83 | 11, -0.35 | 8, -0.14 |
| 82.9 | A | 59, -2.89 | 10, -0.41 | 10, -0.19 |
| 85.2 | A | 62, -2.94 | 20, -0.87 | 12, -0.24 |
| 88.1 | A | 56, -2.79 | 23, -0.90 | 16, -0.31 |
| 93.4 | A | 77, -4.04 | 7, -0.30 | 4, -0.08 |
| 99.6 | A | 89, -5.12 | 4, -0.24 | 1, -0.04 |
| 101.0 | A | 69, -3.89 | 15, -0.68 | 10, -0.23 |
| 104.2 | A | 74, -4.83 | 12, -0.68 | 11, -0.27 |
| 106.1 | A | 78, -4.59 | 11, -0.52 | 7, -0.17 |
| 108.9 | A | 48, -3.17 | 29, -1.50 | 19, -0.47 |
| 114.7 | A | 63, -4.80* | 18, -1.07 | 18, -0.46 |
| 116.6 | A | 87, -5.19* | 7, -0.35 | 4, -0.10 |
| 120.7 | A | 62, -4.58 | 27, -1.71 | 9, -0.27 |
| 124.5 | A | 43, -3.48 | 30, -1.94 | 24, -0.66 |
| 127.9 | A | 54, -4.22 | 36, -2.08 | 9, -0.28 |
| 131.1 | A | 60, -4.16 | 28, -1.50 | 12, -0.35 |
| 134.0 | A | 56, -4.47 | 25, -1.59 | 18, -0.56 |
| 138.5 | A | 65, -5.18 | 23, -1.59 | 11, -0.33 |
| 139.5 | A | 49, -3.94 | 31, -2.09 | 19, -0.61 |
| 146.1 | A | 57, -4.91 | 23, -1.49 | 20, -0.64 |
| 154.4 | A | 74, -6.80 | 18, -0.98* | 7, -0.27 |
| 156.3 | A | 36, -3.48 | 49, -4.22* | 15, -0.50 |
| 159.5 | A | 41, -3.86 | 41, -3.06 | 18, -0.63 |
| 161.7 | A | 49, -5.21 | 29, -2.25 | 21, -0.77 |
| 165.1 | A | 56, -5.55 | 26, -2.31 | 18, -0.67 |
| 169.5 | A | 55, -5.58 | 37, -3.18 | 8, -0.27 |
| 172.1 | A | 49, -5.03 | 45, -3.21 | 6, -0.22 |
| 175.0 | A | 55, -5.52 | 35, -3.10 | 10, -0.38 |
| 180.4 | A | 33, -3.52 | 60, -4.56 | 8, -0.30 |
| 185.0 | A | 45, -5.72 | 44, -4.04 | 11, -0.45 |
| 188.3 | A | 36, -4.48 | 51, -4.48 | 13, -0.51 |
| 191.2 | A | 37, -4.79* | 58, -5.06 | 5, -0.20 |
| 194.9 | A | 66, -6.08* | 23, -1.50* | 11, -0.48 |
| 198.2 | A | 40, -5.08 | 54, -5.60* | 6, -0.25 |
| 201.9 | A | 44, -5.44 | 44, -3.79 | 12, -0.53 |
| 203.5 | A | 37, -4.24 | 47, -4.59 | 16, -0.70 |
| 208.1 | A | 48, -5.58 | 50, -4.42 | 2, -0.12 |
| 211.3 | A | 65, -7.83 | 23, -2.14 | 12, -0.56 |
| 217.2 | A | 61, -7.57 | 33, -3.21 | 6, -0.32 |
| 218.3 | A | 45, -5.51 | 46, -4.62 | 10, -0.43 |
| 224.2 | A | 48, -6.52 | 45, -4.69 | 7, -0.33 |
| 227.6 | A | 59, -8.00 | 36, -3.90 | 4, -0.22 |
| 232.4 | A | 51, -7.07* | 40, -4.04 | 8, -0.44 |
| 234.9 | A | 58, -7.13* | 34, -3.66 | 8, -0.42 |
| 239.1 | A | 50, -6.87 | 42, -4.44 | 8, -0.41 |
| 247.0 | A | 40, -6.79* | 54, -6.07 | 6, -0.33 |
| 249.2 | A | 43, -7.40* | 50, -6.12 | 7, -0.40 |
| 252.2 | A | 47, -5.87* | 39, -4.56 | 14, -0.81 |
| 255.1 | A | 51, -7.06 | 41, -4.37 | 8, -0.44 |
| 257.7 | A | 38, -5.36 | 41, -4.51 | 21, -1.18 |
| 265.0 | A | 60, -8.79 | 34, -4.00 | 6, -0.33 |
| 270.4 | A | 52, -8.15 | 43, -5.31 | 5, -0.31 |
| 273.3 | A | 53, -7.88 | 43, -4.87 | 4, -0.25 |
| 284.7 | A | 44, -7.34 | 51, -6.63 | 6, -0.35 |
| 288.5 | A | 92, -16.13 | 7, 0.09* | 1, -0.12 |
| 289.4 | A | 52, -7.91 | 40, -6.43 | 7, -0.39 |
| 294.8 | A | 33, -6.85* | 59, -7.83* | 8, -0.52 |
| 300.1 | A | 47, -7.91* | 52, -7.45 | 1, -0.09 |
| 304.4 | A | 40, -7.51* | 52, -6.55 | 8, -0.58 |
| 306.1 | A | 50, -7.59* | 40, -5.16 | 10, -0.65 |
| 311.6 | A | 51, -9.40 | 42, -5.75 | 7, -0.53 |
| 322.3 | A | 55, -10.36 | 34, -4.74 | 11, -0.85 |
| 322.9 | A | 48, -8.82 | 38, -6.24 | 14, -0.91 |
| 330.0 | A | 62, -10.89 | 32, -3.82 | 5, -0.39 |
| 342.6 | A | 76, -14.34 | 16, -2.20 | 8, -0.64 |
| 344.2 | A | 58, -12.12 | 36, -5.41 | 6, -0.46 |
| 352.6 | A | 78, -14.80 | 13, -1.79 | 9, -0.72 |
| 361.9 | A | 73, -14.29 | 17, -2.53 | 10, -0.79 |
| 366.0 | A | 83, -17.35 | 10, -1.53 | 7, -0.59 |
| 376.7 | A | 79, -16.71 | 12, -1.87 | 9, -0.74 |
| 380.6 | A | 77, -16.50 | 6, -1.00 | 16, -1.36 |
| 385.8 | A | 76, -16.52 | 11, -1.87 | 13, -1.08 |
| 392.1 | A | 75, -16.66 | 17, -2.79 | 8, -0.73 |
| 396.7 | A | 73, -16.38 | 9, -1.43 | 18, -1.58 |
| 401.1 | A | 83, -18.31 | 6, -1.03 | 11, -0.94 |
| 410.2 | A | 80, -18.71 | 9, -1.67 | 10, -0.92 |
| 415.7 | A | 85, -20.33 | 6, -1.10 | 9, -0.85 |
| 421.3 | A | 85, -19.96 | 7, -1.34 | 7, -0.63 |
| 436.6 | A | 75, -18.47 | 12, -2.15 | 13, -1.23 |
| 444.0 | A | 83, -20.85 | 11, -2.17 | 6, -0.54 |
| 459.1 | A | 81, -20.99 | 14, -2.77 | 5, -0.49 |
| 466.2 | A | 87, -22.91 | 8, -1.67 | 5, -0.50 |
| 470.6 | A | 83, -22.14 | 10, -1.95 | 7, -0.72 |
| 485.6 | A | 81, -22.18 | 11, -2.36 | 8, -0.80 |
| 667.4 | A | 85, -32.31 | 1, -0.19 | 14, -2.04 |
| 676.4 | A | 94, -37.04 | 0, -0.10 | 5, -0.91 |
| 686.4 | A | 90, -34.60 | 1, -0.17 | 9, -1.26 |
| 693.1 | A | 82, -32.42 | 0, -0.12 | 17, -2.57 |
| 699.5 | A | 84, -33.47 | 0, -0.12 | 15, -2.32 |
| 704.3 | A | 84, -33.55 | 0, -0.15 | 16, -2.37 |
| 723.3 | A | 83, -34.12 | 0, -0.13 | 17, -2.59 |
| 734.2 | A | 87, -37.11 | 0, -0.16 | 12, -2.06 |
| 739.0 | A | 85, -36.04 | 0, -0.11 | 15, -2.38 |
| 743.4 | A | 86, -36.39 | 0, -0.14 | 14, -2.28 |
| 761.3 | A | 91, -38.98 | 0, -0.14 | 8, -1.27 |
| 767.7 | A | 92, -40.01 | 0, -0.15 | 8, -1.28 |
| 776.3 | A | 84, -36.99 | 0, -0.17 | 16, -2.68 |
| 782.9 | A | 90, -40.46 | 1, -0.28 | 9, -1.56 |
| 796.7 | A | 82, -37.32 | 1, -0.21 | 17, -2.95 |
| 798.9 | A | 92, -41.51 | 1, -0.34 | 7, -1.14 |
| 807.2 | A | 92, -41.70 | 1, -0.43 | 7, -1.05 |
| 887.2 | A | 100, -50.57 | 0, -0.10 | 0, -0.01 |
| 1090.7 | A | 100, -62.38 | 0, 0.00 | 0, 0.00 |
| 1183.0 | A | 100, -67.55 | 0, -0.08 | 0, 0.00 |
| 1403.9 | A | 100, -80.30 | 0, 0.00 | 0, 0.00 |
| 1582.3 | A | 100, -90.50 | 0, 0.00 | 0, 0.00 |
| 1600.9 | A | 100, -91.57 | 0, 0.00 | 0, 0.00 |

For a small change of mass, or a mode that the element dominates, and unless the mode mixes with a near one of its own symmetry, a shift is close to ω[√(1 − s(1 − m/m′)) − 1], where m and m′ are the two masses and s is the element's share of the kinetic energy. That is exact for a diatomic molecule, and for any mode to first order in the change of mass. For the mode at 1601 cm⁻¹ (A) with ¹⁸O that is 1600.9 × [√(1 − 1.000 × 0.1111) − 1] = -91.57 cm⁻¹, against -91.57 from the whole matrix. The shifts are harmonic, and leave out the change of volume and the disorder of a mixture of isotopes.

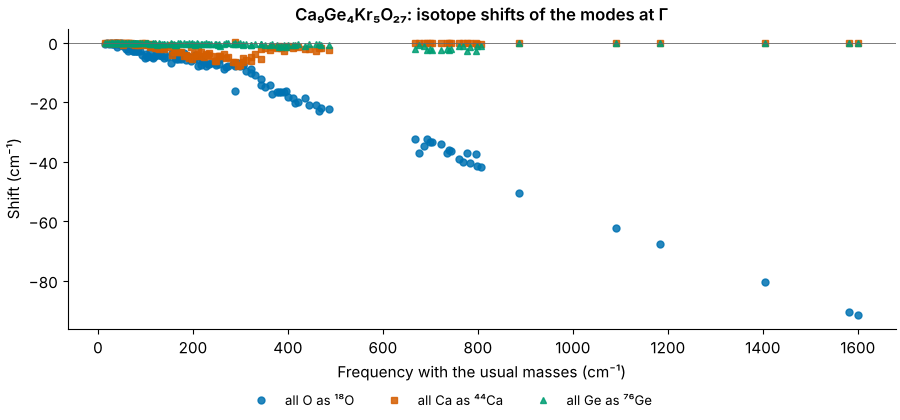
How far each real mode at Γ of polymorph S36 of Ca9Ge4Kr5O27 moves when all atoms of one element are given another isotope's mass.
